# The search for the structures of MnAg2B12O21

The nominal charges in MnAg2B12O21 are Mn +2, Ag +2, B +3 and O -2. A search relaxed 30244 starts, in cells of up to 36 atoms, and found 3702 distinct states, numbered from the lowest. These energies come from a learned interatomic potential, not from DFT, and are for static structures at zero pressure. They are in meV per atom above the lowest state. A structure is given by its space group, its conventional cell in Å and degrees, and one atom of each site, with its Wyckoff position and fractional coordinates. Wave vectors and meshes refer to the primitive cell that was calculated, which isn't always the one printed. An atom's neighbours are those within 1.2 times the distance of its nearest, with each distance scaled by the two atoms' covalent radii, and any within the sum of those radii.

## The course of the search

Of the states, 1 lies within 5 meV/atom of the lowest, 3 within 10, 66 within 25, 710 within 50 and 2215 within 100. After the first search, 3 more lineages each began from starts of their own, and then all were merged. Before the merger the first search ended at +24.0 meV/atom, and the others at +22.2, 0.0 and +10.2. Of the single starts from known types or random cells, 1 relaxed straight to the lowest state, or were merged with one that did; a search can also get there by changing other states. Within 50 meV/atom of it, starts reached 710 states, 383 of them only once and 63 twice. By the Chao1 estimate about 1143 more in that range were missed.

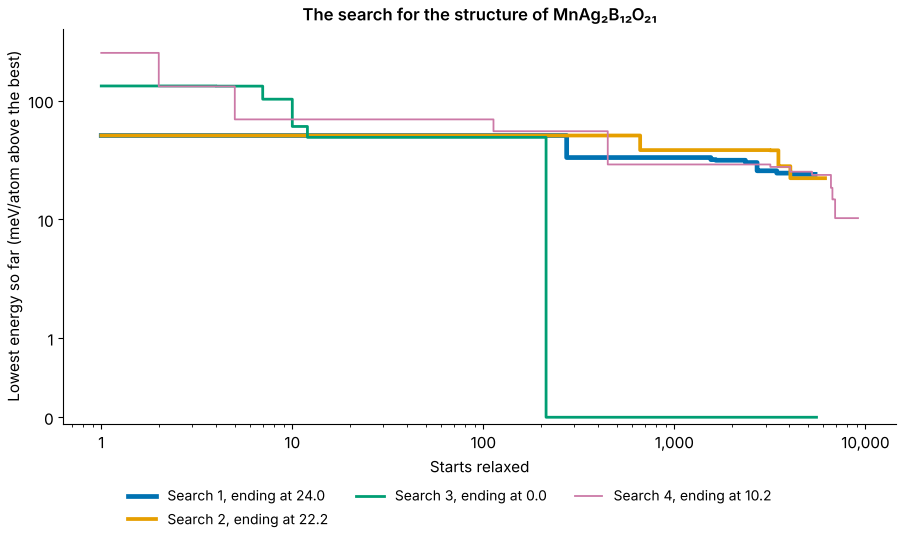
The lowest energy against the number of starts in 4 independent searches, which ended at 24.0, 22.2, 0.0 and 10.2 meV/atom above the lowest state. They were then merged, and 3,960 more starts, not shown, found nothing lower. The energy axis is linear up to 1 meV/atom and logarithmic above.

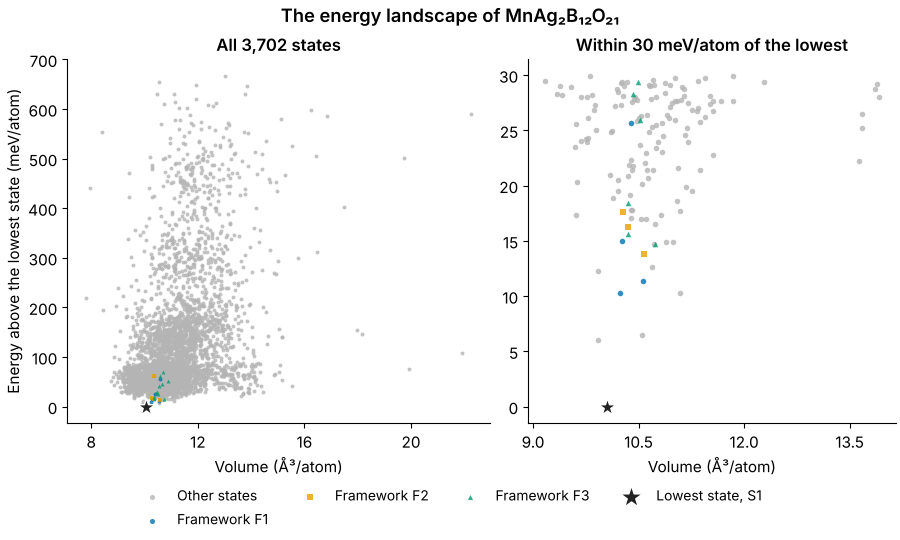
The energy and volume of the 3,702 states that the search relaxed fully, of which 147 lie within 30 meV/atom of the lowest. The lowest, S1, has space group P1 and 10.05 Å³/atom. Only the lower starts were followed to the end, so high states are under-counted. A framework's colour marks any state that loosely matches its geometry, in a cell of any size.

## The low-lying structures

S1, with 36 atoms in the cell that was calculated:
P1; a 4.750, b 9.377, c 9.378, α 60.0, β 90.0, γ 90.0
Mn 0.000 0.000 0.000
Ag 0.572 0.666 0.667
Ag 0.428 0.333 0.333
B 0.964 0.138 0.180
B 0.036 0.862 0.820
B 0.963 0.683 0.138
B 0.964 0.180 0.682
B 0.036 0.820 0.317
B 0.036 0.318 0.862
B 0.700 0.009 0.599
B 0.699 0.599 0.392
B 0.301 0.401 0.608
B 0.301 0.991 0.401
B 0.699 0.392 0.010
B 0.300 0.608 0.991
O 0.137 0.125 0.310
O 0.864 0.435 0.875
O 0.135 0.565 0.125
O 0.864 0.875 0.690
O 0.864 0.691 0.434
O 0.136 0.310 0.565
O 0.265 0.849 0.398
O 0.736 0.247 0.151
O 0.265 0.753 0.849
O 0.736 0.151 0.602
O 0.735 0.602 0.247
O 0.264 0.398 0.753
O 0.860 0.974 0.207
O 0.860 0.207 0.818
O 0.860 0.819 0.974
O 0.140 0.182 0.026
O 0.140 0.793 0.181
O 0.140 0.026 0.793
O 0.500 0.000 0.500
O 0.500 0.500 0.001
O 0.500 0.500 0.500
Mn has 6 O at 1.95 Å; Ag has 9 O at 2.49–2.73 Å; B has 3 or 4 O at 1.35–1.54 Å.
Volume 10.05 Å³/atom. Energy 0.0 meV/atom.
By those neighbours, no two Mn share an anion; the Ag polyhedra share corners with one another and form sheets; the B polyhedra share corners with one another and form a three-dimensional network. All the bonds between cations and anions together form a three-dimensional network.

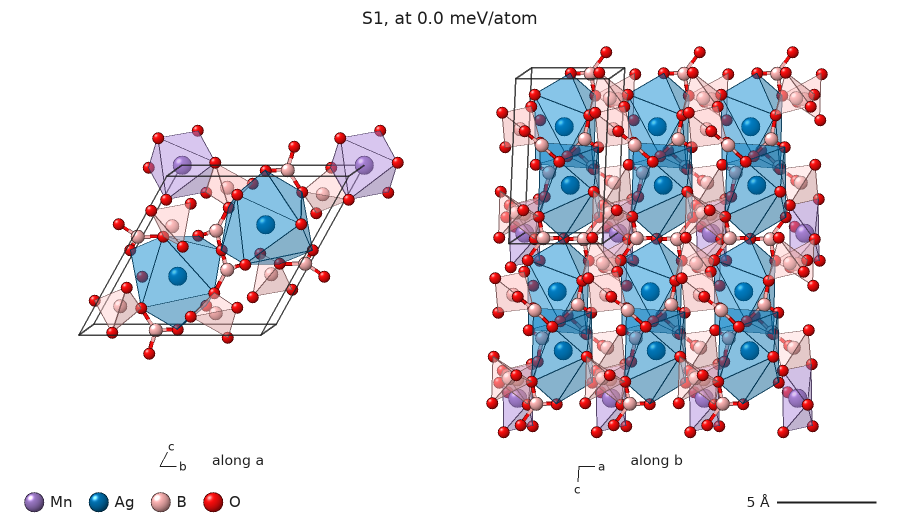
S1, at 0.0 meV/atom, seen along a (left) and along b (right), with its conventional cell outlined. Polyhedra are drawn round Mn, Ag and B where four to nine neighbours enclose it.

S2, with 36 atoms in the cell that was calculated:
P1; a 4.682, b 9.297, c 9.425, α 119.5, β 90.1, γ 90.7
Mn 0.978 0.007 0.008
Ag 0.390 0.661 0.341
Ag 0.602 0.339 0.675
B 0.006 0.683 0.867
B 0.895 0.307 0.132
B 0.042 0.182 0.315
B 0.135 0.114 0.773
B 0.986 0.857 0.180
B 0.965 0.822 0.688
B 0.267 0.394 0.993
B 0.335 0.018 0.396
B 0.745 0.990 0.584
B 0.673 0.616 0.030
B 0.291 0.594 0.619
B 0.689 0.402 0.402
O 0.806 0.574 0.887
O 0.146 0.693 0.575
O 0.873 0.309 0.435
O 0.041 0.416 0.090
O 0.177 0.878 0.309
O 0.954 0.112 0.658
O 0.755 0.752 0.170
O 0.221 0.586 0.754
O 0.697 0.403 0.260
O 0.314 0.248 0.852
O 0.289 0.156 0.387
O 0.747 0.854 0.600
O 0.133 0.810 0.024
O 0.150 0.980 0.797
O 0.120 0.215 0.178
O 0.848 0.794 0.817
O 0.869 0.023 0.211
O 0.759 0.158 0.998
O 0.449 0.526 0.040
O 0.509 0.500 0.525
O 0.536 0.027 0.507
Mn has 6 O at 1.79–2.05 Å; Ag has 7 O at 2.31–2.84 Å (uncounted ones from 2.79); B has 3 or 4 O at 1.34–1.56 Å.
Volume 9.92 Å³/atom. Energy +6.1 meV/atom.
By those neighbours, no two Mn share an anion; no two Ag share an anion; the B polyhedra share corners with one another and form a three-dimensional network. All the bonds between cations and anions together form a three-dimensional network.

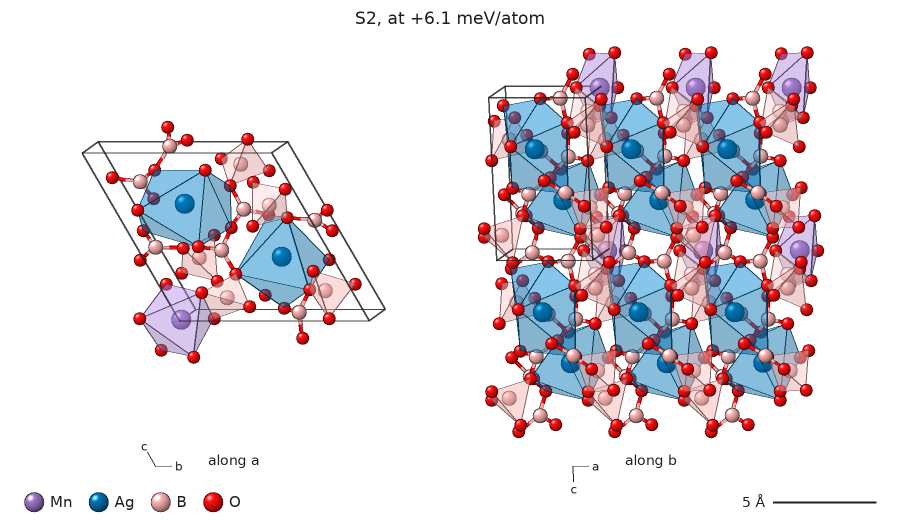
S2, at +6.1 meV/atom, seen along a (left) and along b (right), with its conventional cell outlined. Polyhedra are drawn round Mn, Ag and B where four to nine neighbours enclose it.

S3, with 36 atoms in the cell that was calculated:
P1; a 7.262, b 7.626, c 7.993, α 79.0, β 71.2, γ 65.2
Mn 0.134 0.726 0.472
Ag 0.289 0.450 0.849
Ag 0.801 0.072 0.176
B 0.491 0.361 0.458
B 0.795 0.071 0.568
B 0.401 0.557 0.200
B 0.642 0.545 0.906
B 0.489 0.850 0.286
B 0.384 0.854 0.606
B 0.253 0.007 0.880
B 0.259 0.147 0.152
B 0.073 0.449 0.304
B 0.845 0.538 0.599
B 0.807 0.723 0.006
B 0.999 0.927 0.795
O 0.940 0.970 0.423
O 0.821 0.046 0.733
O 0.315 0.493 0.558
O 0.535 0.382 0.276
O 0.606 0.208 0.548
O 0.449 0.553 0.013
O 0.051 0.037 0.893
O 0.186 0.849 0.633
O 0.416 0.914 0.741
O 0.682 0.829 0.148
O 0.370 0.735 0.271
O 0.537 0.801 0.456
O 0.308 0.069 0.997
O 0.780 0.568 0.971
O 0.690 0.500 0.735
O 0.915 0.670 0.616
O 0.163 0.583 0.285
O 0.135 0.343 0.161
O 0.924 0.430 0.451
O 0.981 0.758 0.905
O 0.344 0.053 0.285
Mn has 6 O at 1.80–1.95 Å; Ag has 4 O at 2.24–2.52 Å; B has 3 or 4 O at 1.34–1.58 Å.
Volume 10.54 Å³/atom. Energy +6.4 meV/atom.
By those neighbours, no two Mn share an anion; no two Ag share an anion; the B polyhedra share corners with one another and form a three-dimensional network. All the bonds between cations and anions together form a three-dimensional network.

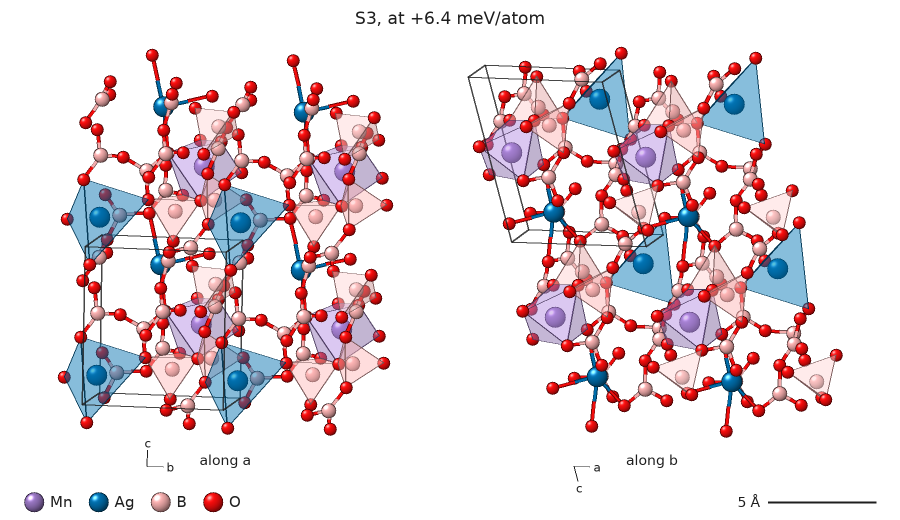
S3, at +6.4 meV/atom, seen along a (left) and along b (right), with its conventional cell outlined. Polyhedra are drawn round Mn, Ag and B where four to nine neighbours enclose it.

S4, with 36 atoms in the cell that was calculated:
P1; a 6.754, b 7.132, c 8.331, α 67.9, β 82.6, γ 88.5
Mn 0.976 0.051 0.019
Ag 0.549 0.531 0.453
Ag 0.998 0.540 0.000
B 0.884 0.634 0.618
B 0.295 0.763 0.160
B 0.586 0.306 0.130
B 0.827 0.223 0.342
B 0.185 0.806 0.623
B 0.405 0.775 0.857
B 0.111 0.433 0.372
B 0.689 0.306 0.832
B 0.343 0.278 0.958
B 0.910 0.209 0.623
B 0.646 0.802 0.031
B 0.034 0.911 0.352
O 0.019 0.676 0.718
O 0.257 0.765 0.988
O 0.733 0.301 0.000
O 0.979 0.401 0.272
O 0.143 0.284 0.938
O 0.844 0.804 0.051
O 0.843 0.163 0.800
O 0.150 0.906 0.188
O 0.265 0.569 0.306
O 0.727 0.501 0.689
O 0.638 0.306 0.280
O 0.356 0.791 0.699
O 0.083 0.323 0.551
O 0.485 0.246 0.840
O 0.600 0.766 0.886
O 0.174 0.936 0.461
O 0.795 0.153 0.530
O 0.392 0.321 0.097
O 0.502 0.823 0.151
O 0.912 0.726 0.444
O 0.902 0.074 0.276
Mn has 5 O at 1.89–2.21 Å; Ag has 5 or 6 O at 2.10–2.83 Å; B has 3 or 4 O at 1.33–1.54 Å.
Volume 10.24 Å³/atom. Energy +10.2 meV/atom.
By those neighbours, no two Mn share an anion; no two Ag share an anion; the B polyhedra share corners with one another and form sheets. All the bonds between cations and anions together form a three-dimensional network.

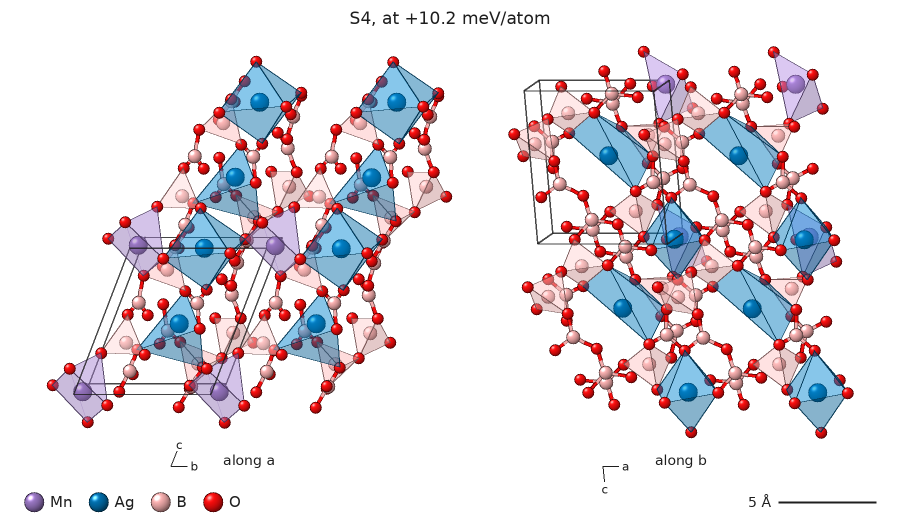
S4, at +10.2 meV/atom, seen along a (left) and along b (right), with its conventional cell outlined. Polyhedra are drawn round Mn, Ag and B where four to nine neighbours enclose it.

S5, with 36 atoms in the cell that was calculated:
P1; a 7.446, b 7.866, c 8.223, α 80.6, β 68.5, γ 63.0
Mn 0.153 0.702 0.493
Ag 0.334 0.459 0.859
Ag 0.823 0.008 0.218
B 0.512 0.343 0.478
B 0.805 0.055 0.590
B 0.439 0.518 0.224
B 0.677 0.516 0.925
B 0.450 0.863 0.246
B 0.287 0.967 0.566
B 0.160 0.106 0.848
B 0.241 0.152 0.097
B 0.128 0.412 0.323
B 0.877 0.516 0.615
B 0.818 0.711 0.010
B 0.992 0.913 0.813
O 0.958 0.943 0.446
O 0.812 0.026 0.755
O 0.327 0.481 0.579
O 0.568 0.346 0.299
O 0.628 0.208 0.570
O 0.495 0.510 0.040
O 0.021 0.027 0.917
O 0.189 0.844 0.645
O 0.274 0.091 0.674
O 0.673 0.825 0.150
O 0.412 0.688 0.305
O 0.394 0.969 0.398
O 0.186 0.211 0.948
O 0.809 0.551 0.978
O 0.724 0.479 0.753
O 0.922 0.659 0.628
O 0.200 0.552 0.309
O 0.222 0.298 0.184
O 0.969 0.402 0.468
O 0.991 0.743 0.909
O 0.323 0.967 0.134
Mn has 6 O at 1.82–1.96 Å; Ag has 4 O at 2.30–2.55 Å; B has 3 or 4 O at 1.32–1.56 Å.
Volume 11.10 Å³/atom. Energy +10.3 meV/atom.
By those neighbours, no two Mn share an anion; no two Ag share an anion; the B polyhedra share corners with one another and form a three-dimensional network. All the bonds between cations and anions together form a three-dimensional network.

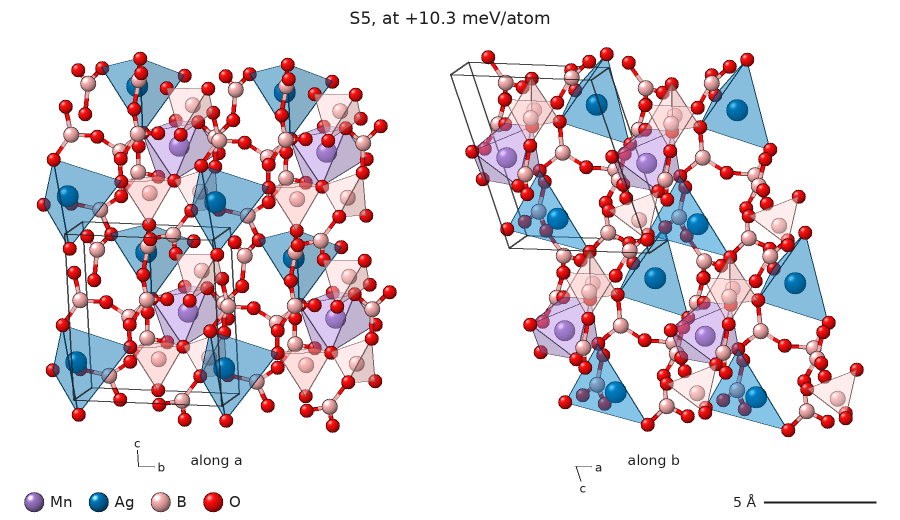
S5, at +10.3 meV/atom, seen along a (left) and along b (right), with its conventional cell outlined. Polyhedra are drawn round Mn, Ag and B where four to nine neighbours enclose it.

S6, with 36 atoms in the cell that was calculated:
P1; a 6.854, b 7.225, c 8.223, α 70.2, β 83.1, γ 89.6
Mn 0.978 0.049 0.023
Ag 0.547 0.537 0.454
Ag 0.994 0.536 0.006
B 0.870 0.639 0.622
B 0.279 0.753 0.171
B 0.593 0.314 0.143
B 0.833 0.221 0.352
B 0.172 0.800 0.627
B 0.388 0.763 0.862
B 0.112 0.435 0.380
B 0.699 0.320 0.839
B 0.358 0.258 0.972
B 0.920 0.220 0.631
B 0.624 0.819 0.031
B 0.018 0.906 0.358
O 0.010 0.672 0.723
O 0.240 0.726 0.001
O 0.742 0.347 0.003
O 0.982 0.398 0.279
O 0.168 0.249 0.947
O 0.816 0.832 0.051
O 0.856 0.186 0.808
O 0.127 0.885 0.197
O 0.262 0.570 0.317
O 0.721 0.502 0.691
O 0.645 0.299 0.299
O 0.342 0.786 0.700
O 0.088 0.336 0.557
O 0.508 0.237 0.856
O 0.578 0.778 0.886
O 0.159 0.928 0.469
O 0.810 0.153 0.540
O 0.403 0.303 0.116
O 0.476 0.831 0.153
O 0.886 0.735 0.450
O 0.902 0.075 0.279
Mn has 5 O at 1.84–2.18 Å; Ag has 4 or 5 O at 2.12–2.75 Å (uncounted ones from 2.55); B has 3 or 4 O at 1.33–1.55 Å.
Volume 10.56 Å³/atom. Energy +11.3 meV/atom.
By those neighbours, no two Mn share an anion; no two Ag share an anion; the B polyhedra share corners with one another and form sheets. All the bonds between cations and anions together form a three-dimensional network.

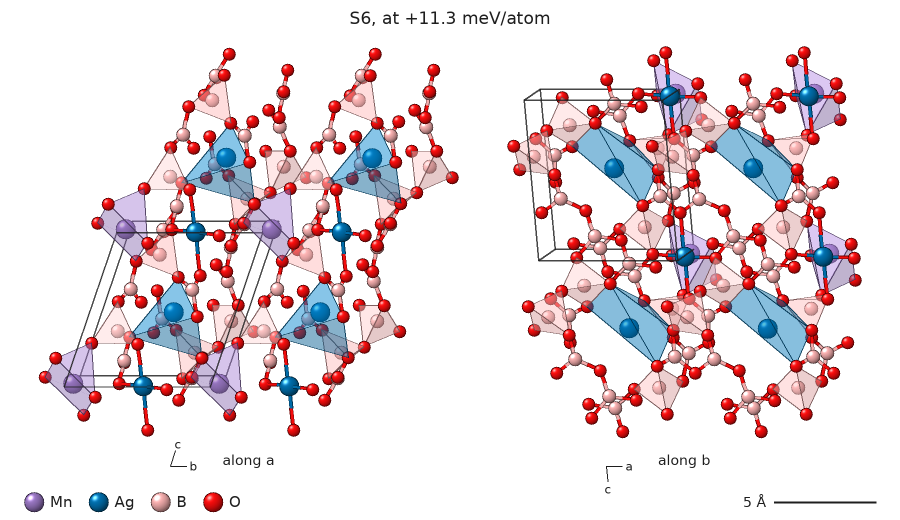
S6, at +11.3 meV/atom, seen along a (left) and along b (right), with its conventional cell outlined. Polyhedra are drawn round Mn, Ag and B where four to nine neighbours enclose it.

S7, with 36 atoms in the cell that was calculated:
P1; a 4.665, b 9.373, c 9.387, α 60.5, β 88.7, γ 89.5
Mn 0.004 0.017 0.993
Ag 0.633 0.343 0.323
Ag 0.367 0.664 0.666
B 0.003 0.865 0.819
B 0.170 0.117 0.211
B 0.924 0.315 0.866
B 0.887 0.778 0.336
B 0.033 0.183 0.680
B 0.024 0.687 0.131
B 0.758 0.990 0.411
B 0.685 0.407 0.605
B 0.275 0.590 0.390
B 0.348 0.028 0.595
B 0.700 0.621 0.969
B 0.298 0.401 0.006
O 0.206 0.886 0.691
O 0.836 0.576 0.112
O 0.716 0.411 0.745
O 0.989 0.091 0.340
O 0.850 0.310 0.566
O 0.085 0.672 0.441
O 0.276 0.168 0.593
O 0.781 0.756 0.829
O 0.327 0.261 0.152
O 0.709 0.856 0.395
O 0.792 0.171 0.006
O 0.240 0.593 0.248
O 0.878 0.027 0.788
O 0.846 0.792 0.185
O 0.088 0.423 0.899
O 0.148 0.815 0.977
O 0.132 0.220 0.812
O 0.220 0.006 0.161
O 0.569 0.040 0.489
O 0.476 0.532 0.961
O 0.499 0.515 0.490
Mn has 6 O at 1.79–2.11 Å; Ag has 4 or 7 O at 2.30–2.76 Å (uncounted ones from 2.77); B has 3 or 4 O at 1.34–1.55 Å.
Volume 9.92 Å³/atom. Energy +12.2 meV/atom.
By those neighbours, no two Mn share an anion; no two Ag share an anion; the B polyhedra share corners with one another and form a three-dimensional network. All the bonds between cations and anions together form a three-dimensional network.

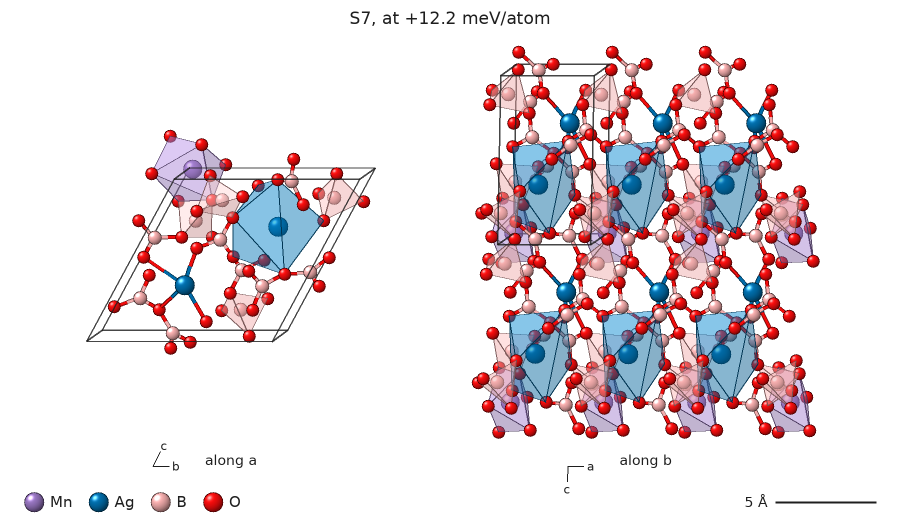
S7, at +12.2 meV/atom, seen along a (left) and along b (right), with its conventional cell outlined. Polyhedra are drawn round Mn, Ag and B where four to nine neighbours enclose it.

S8, with 36 atoms in the cell that was calculated:
P1; a 4.664, b 9.461, c 9.683, α 65.5, β 88.2, γ 82.0
Mn 0.035 0.012 0.971
Ag 0.971 0.317 0.357
Ag 0.585 0.641 0.775
B 0.077 0.867 0.823
B 0.967 0.151 0.154
B 0.978 0.314 0.863
B 0.118 0.856 0.294
B 0.045 0.167 0.688
B 0.791 0.746 0.032
B 0.726 0.983 0.385
B 0.683 0.405 0.625
B 0.383 0.573 0.383
B 0.338 0.986 0.594
B 0.490 0.523 0.164
B 0.231 0.381 0.039
O 0.221 0.857 0.694
O 0.709 0.609 0.141
O 0.152 0.409 0.897
O 0.754 0.124 0.271
O 0.832 0.292 0.587
O 0.289 0.727 0.301
O 0.264 0.129 0.596
O 0.281 0.870 0.935
O 0.141 0.263 0.163
O 0.914 0.851 0.400
O 0.750 0.416 0.754
O 0.377 0.475 0.308
O 0.896 0.028 0.783
O 0.807 0.864 0.077
O 0.844 0.201 0.001
O 0.891 0.749 0.896
O 0.159 0.206 0.807
O 0.158 0.998 0.174
O 0.521 0.961 0.492
O 0.405 0.481 0.055
O 0.477 0.520 0.529
Mn has 6 O at 1.78–2.02 Å; Ag has 4 or 5 O at 2.23–2.68 Å; B has 3 or 4 O at 1.34–1.53 Å.
Volume 10.69 Å³/atom. Energy +12.6 meV/atom.
By those neighbours, no two Mn share an anion; no two Ag share an anion; the B polyhedra share corners with one another and form a three-dimensional network. All the bonds between cations and anions together form a three-dimensional network.

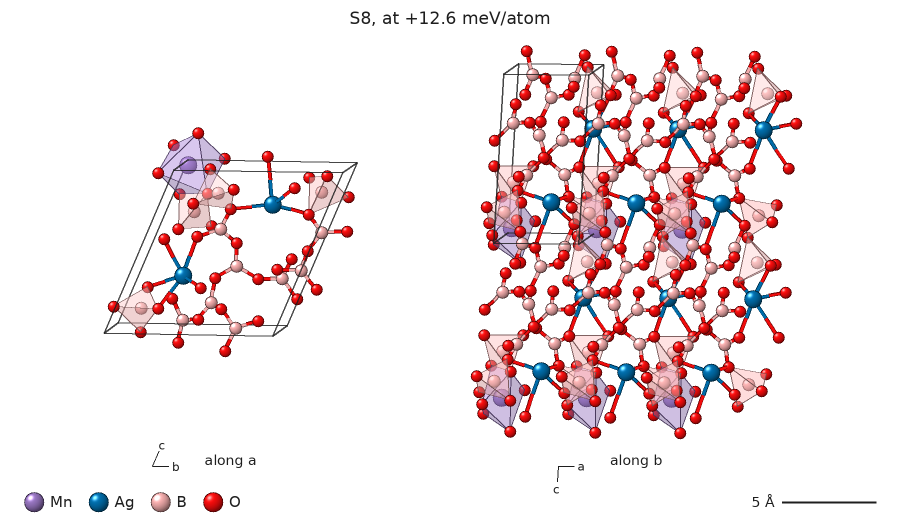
S8, at +12.6 meV/atom, seen along a (left) and along b (right), with its conventional cell outlined. Polyhedra are drawn round Mn and B where four to nine neighbours enclose it.

S9, with 36 atoms in the cell that was calculated:
P1; a 6.874, b 7.234, c 8.179, α 108.8, β 97.9, γ 90.2
Mn 0.028 0.964 0.025
Ag 0.563 0.720 0.568
Ag 0.015 0.468 0.005
B 0.131 0.369 0.622
B 0.727 0.255 0.172
B 0.418 0.704 0.151
B 0.177 0.790 0.354
B 0.833 0.193 0.623
B 0.618 0.236 0.857
B 0.900 0.569 0.375
B 0.300 0.685 0.841
B 0.648 0.756 0.976
B 0.087 0.789 0.633
B 0.383 0.189 0.029
B 0.989 0.100 0.359
O 0.987 0.332 0.720
O 0.765 0.287 0.000
O 0.266 0.661 0.009
O 0.035 0.608 0.280
O 0.834 0.764 0.943
O 0.191 0.178 0.046
O 0.146 0.823 0.811
O 0.879 0.122 0.196
O 0.750 0.435 0.315
O 0.274 0.510 0.697
O 0.371 0.726 0.309
O 0.664 0.188 0.693
O 0.916 0.678 0.552
O 0.494 0.769 0.855
O 0.427 0.226 0.880
O 0.850 0.067 0.467
O 0.203 0.853 0.543
O 0.608 0.718 0.124
O 0.533 0.171 0.148
O 0.116 0.271 0.452
O 0.104 0.934 0.281
Mn has 5 O at 1.85–2.16 Å; Ag has 4 or 5 O at 2.13–2.66 Å (uncounted ones from 2.63); B has 3 or 4 O at 1.33–1.55 Å.
Volume 10.58 Å³/atom. Energy +13.8 meV/atom.
By those neighbours, no two Mn share an anion; no two Ag share an anion; the B polyhedra share corners with one another and form sheets. All the bonds between cations and anions together form a three-dimensional network.

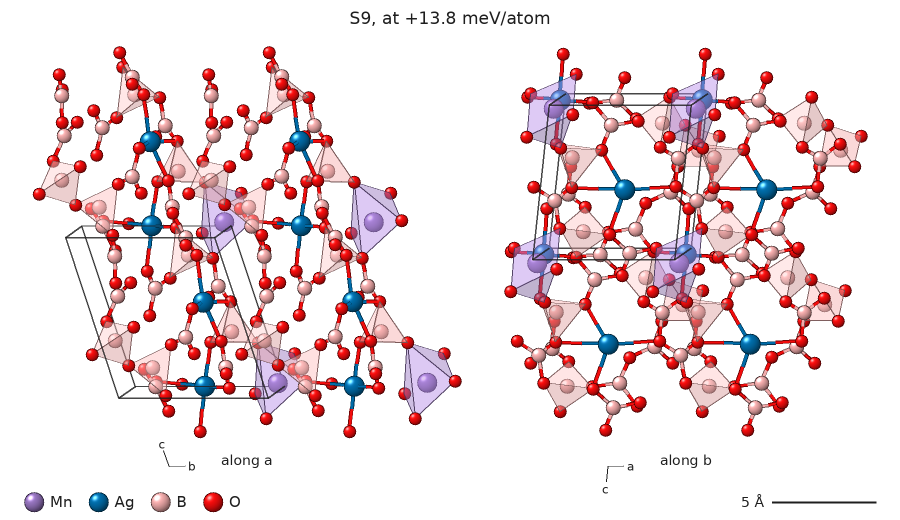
S9, at +13.8 meV/atom, seen along a (left) and along b (right), with its conventional cell outlined. Polyhedra are drawn round Mn and B where four to nine neighbours enclose it.

S10, with 36 atoms in the cell that was calculated:
P1; a 6.877, b 7.335, c 8.198, α 109.3, β 97.3, γ 90.6
Mn 0.009 0.959 0.009
Ag 0.423 0.149 0.391
Ag 0.996 0.479 0.997
B 0.117 0.376 0.614
B 0.715 0.260 0.156
B 0.396 0.709 0.143
B 0.152 0.800 0.347
B 0.812 0.216 0.613
B 0.598 0.248 0.846
B 0.883 0.570 0.367
B 0.288 0.687 0.832
B 0.628 0.755 0.968
B 0.069 0.787 0.623
B 0.365 0.188 0.015
B 0.964 0.109 0.344
O 0.973 0.339 0.711
O 0.748 0.287 0.984
O 0.247 0.661 0.999
O 0.014 0.618 0.271
O 0.818 0.762 0.939
O 0.176 0.173 0.039
O 0.133 0.820 0.801
O 0.863 0.129 0.180
O 0.736 0.435 0.299
O 0.264 0.510 0.688
O 0.347 0.752 0.304
O 0.639 0.223 0.682
O 0.911 0.659 0.546
O 0.478 0.775 0.852
O 0.408 0.230 0.870
O 0.816 0.094 0.452
O 0.166 0.873 0.535
O 0.587 0.716 0.115
O 0.517 0.175 0.135
O 0.104 0.272 0.443
O 0.077 0.942 0.271
Mn has 5 O at 1.83–2.18 Å; Ag has 4 or 6 O at 2.12–2.79 Å (uncounted ones from 2.57); B has 3 or 4 O at 1.33–1.53 Å.
Volume 10.73 Å³/atom. Energy +14.7 meV/atom.
By those neighbours, no two Mn share an anion; no two Ag share an anion; the B polyhedra share corners with one another and form sheets. All the bonds between cations and anions together form a three-dimensional network.

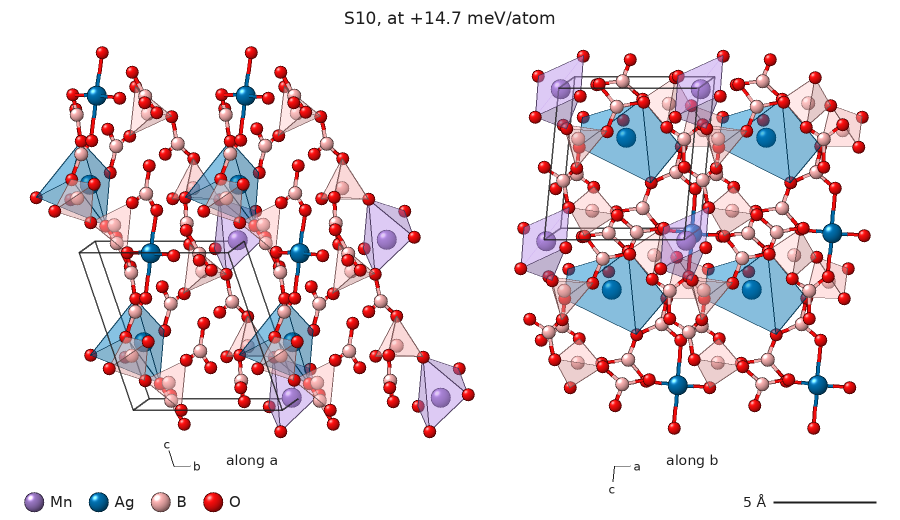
S10, at +14.7 meV/atom, seen along a (left) and along b (right), with its conventional cell outlined. Polyhedra are drawn round Mn, Ag and B where four to nine neighbours enclose it.

S11, with 36 atoms in the cell that was calculated:
P1; a 6.285, b 8.049, c 8.388, α 68.0, β 79.6, γ 82.9
Mn 0.965 0.034 0.007
Ag 0.571 0.583 0.362
Ag 0.021 0.456 0.995
B 0.126 0.766 0.584
B 0.649 0.098 0.281
B 0.267 0.706 0.112
B 0.174 0.399 0.368
B 0.831 0.593 0.615
B 0.653 0.328 0.853
B 0.881 0.212 0.430
B 0.362 0.770 0.799
B 0.599 0.863 0.938
B 0.107 0.163 0.647
B 0.356 0.167 0.077
B 0.958 0.820 0.324
O 0.982 0.636 0.690
O 0.831 0.263 0.932
O 0.246 0.675 0.955
O 0.998 0.357 0.316
O 0.781 0.939 0.926
O 0.148 0.130 0.102
O 0.160 0.074 0.808
O 0.792 0.967 0.243
O 0.699 0.181 0.382
O 0.300 0.796 0.642
O 0.296 0.536 0.261
O 0.671 0.479 0.702
O 0.934 0.121 0.591
O 0.555 0.837 0.792
O 0.454 0.262 0.910
O 0.839 0.663 0.438
O 0.226 0.305 0.531
O 0.453 0.807 0.088
O 0.458 0.144 0.218
O 0.101 0.859 0.416
O 0.063 0.800 0.159
Mn has 6 O at 1.81–1.99 Å; Ag has 3 or 5 O at 2.15–2.51 Å; B has 3 or 4 O at 1.34–1.52 Å.
Volume 10.72 Å³/atom. Energy +14.7 meV/atom.
By those neighbours, no two Mn share an anion; no two Ag share an anion; the B polyhedra share corners with one another and form sheets. All the bonds between cations and anions together form a three-dimensional network.

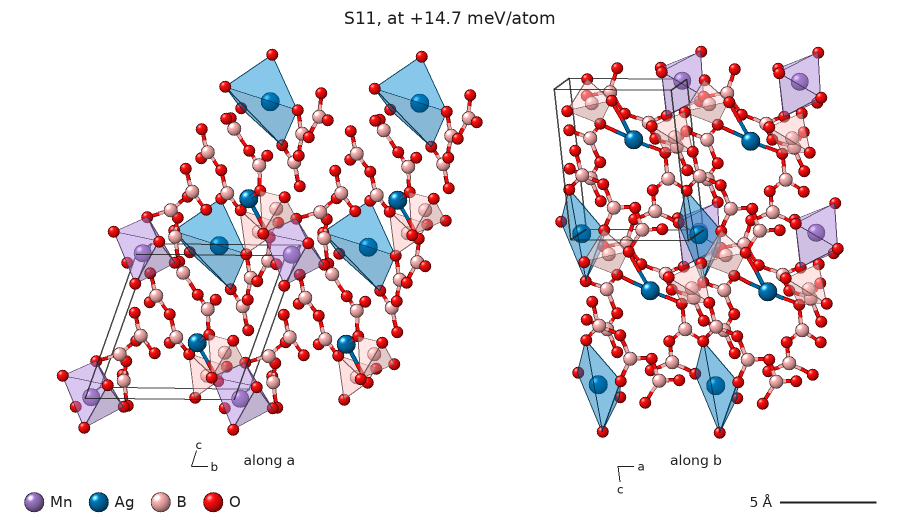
S11, at +14.7 meV/atom, seen along a (left) and along b (right), with its conventional cell outlined. Polyhedra are drawn round Mn, Ag and B where four to nine neighbours enclose it.

S12, with 36 atoms in the cell that was calculated:
P1; a 6.742, b 7.408, c 8.595, α 68.5, β 82.3, γ 89.3
Mn 0.951 0.051 0.078
Ag 0.425 0.226 0.569
Ag 0.939 0.578 0.998
B 0.893 0.624 0.641
B 0.270 0.749 0.164
B 0.586 0.265 0.134
B 0.819 0.221 0.341
B 0.191 0.811 0.626
B 0.385 0.798 0.865
B 0.098 0.424 0.356
B 0.707 0.297 0.830
B 0.349 0.249 0.958
B 0.904 0.210 0.610
B 0.613 0.834 0.038
B 0.027 0.882 0.376
O 0.051 0.662 0.717
O 0.235 0.758 0.995
O 0.740 0.241 0.016
O 0.959 0.387 0.269
O 0.153 0.218 0.949
O 0.808 0.857 0.060
O 0.846 0.178 0.775
O 0.113 0.872 0.211
O 0.247 0.559 0.294
O 0.742 0.499 0.737
O 0.627 0.268 0.281
O 0.347 0.847 0.701
O 0.084 0.311 0.529
O 0.495 0.244 0.834
O 0.581 0.805 0.892
O 0.174 0.925 0.465
O 0.782 0.153 0.522
O 0.397 0.290 0.093
O 0.463 0.835 0.156
O 0.895 0.720 0.473
O 0.903 0.057 0.291
Mn has 5 O at 1.80–1.97 Å; Ag has 4 or 5 O at 2.26–2.64 Å; B has 3 or 4 O at 1.33–1.55 Å.
Volume 10.99 Å³/atom. Energy +14.9 meV/atom.
By those neighbours, no two Mn share an anion; no two Ag share an anion; the B polyhedra share corners with one another and form sheets. All the bonds between cations and anions together form a three-dimensional network.

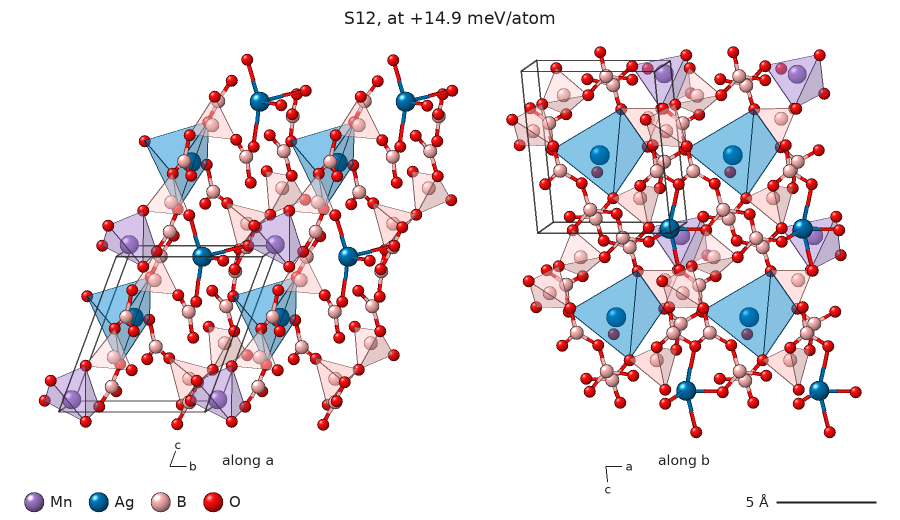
S12, at +14.9 meV/atom, seen along a (left) and along b (right), with its conventional cell outlined. Polyhedra are drawn round Mn, Ag and B where four to nine neighbours enclose it.

S13, with 36 atoms in the cell that was calculated:
P1; a 6.801, b 7.380, c 8.525, α 66.7, β 86.1, γ 89.6
Mn 0.962 0.077 0.055
Ag 0.521 0.554 0.471
Ag 0.934 0.608 0.992
B 0.883 0.627 0.616
B 0.277 0.761 0.166
B 0.610 0.301 0.109
B 0.847 0.237 0.329
B 0.184 0.784 0.635
B 0.385 0.770 0.881
B 0.114 0.433 0.373
B 0.700 0.298 0.814
B 0.360 0.264 0.941
B 0.915 0.214 0.612
B 0.616 0.836 0.050
B 0.035 0.891 0.362
O 0.026 0.652 0.715
O 0.239 0.756 0.002
O 0.754 0.277 0.990
O 0.995 0.396 0.267
O 0.163 0.236 0.934
O 0.806 0.869 0.071
O 0.842 0.171 0.777
O 0.126 0.888 0.199
O 0.263 0.571 0.314
O 0.724 0.502 0.686
O 0.664 0.307 0.254
O 0.346 0.781 0.722
O 0.082 0.333 0.548
O 0.495 0.241 0.825
O 0.579 0.780 0.916
O 0.181 0.907 0.469
O 0.817 0.149 0.511
O 0.419 0.323 0.066
O 0.470 0.843 0.163
O 0.895 0.731 0.446
O 0.922 0.076 0.271
Mn has 5 O at 1.79–1.98 Å; Ag has 3 or 6 O at 2.25–2.75 Å (uncounted ones from 2.82); B has 3 or 4 O at 1.33–1.53 Å.
Volume 10.89 Å³/atom. Energy +14.9 meV/atom.
By those neighbours, no two Mn share an anion; no two Ag share an anion; the B polyhedra share corners with one another and form sheets. All the bonds between cations and anions together form a three-dimensional network.

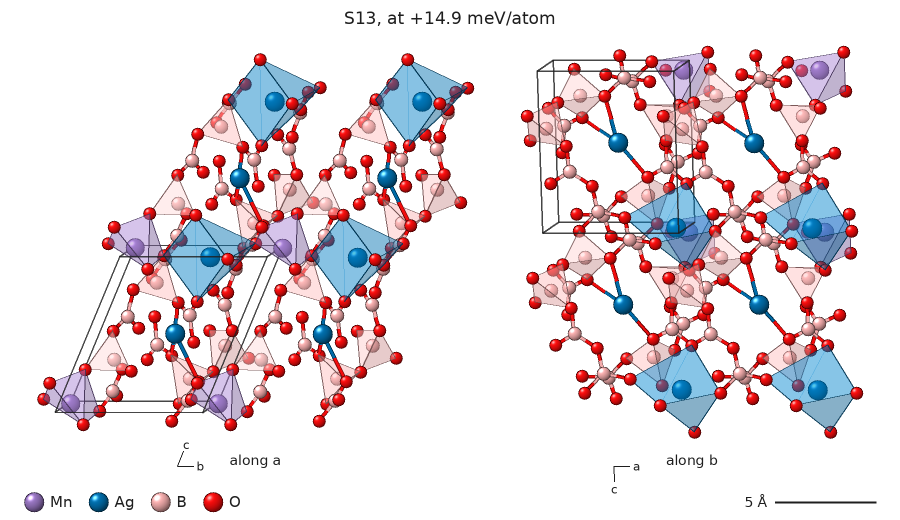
S13, at +14.9 meV/atom, seen along a (left) and along b (right), with its conventional cell outlined. Polyhedra are drawn round Mn, Ag and B where four to nine neighbours enclose it.

S14, with 36 atoms in the cell that was calculated:
P1; a 6.758, b 7.119, c 8.307, α 109.8, β 99.6, γ 90.3
Mn 0.997 0.489 0.003
Ag 0.995 0.984 0.995
Ag 0.434 0.477 0.442
B 0.113 0.385 0.613
B 0.695 0.271 0.161
B 0.401 0.706 0.146
B 0.160 0.808 0.351
B 0.817 0.205 0.614
B 0.599 0.251 0.844
B 0.882 0.587 0.377
B 0.305 0.699 0.840
B 0.650 0.724 0.984
B 0.092 0.808 0.629
B 0.345 0.242 0.005
B 0.959 0.108 0.346
O 0.978 0.345 0.712
O 0.744 0.309 0.995
O 0.253 0.660 0.996
O 0.008 0.621 0.275
O 0.841 0.685 0.952
O 0.148 0.275 0.027
O 0.165 0.849 0.807
O 0.829 0.121 0.183
O 0.726 0.448 0.314
O 0.271 0.523 0.685
O 0.349 0.730 0.300
O 0.649 0.203 0.685
O 0.915 0.691 0.554
O 0.511 0.771 0.869
O 0.401 0.247 0.855
O 0.823 0.079 0.455
O 0.199 0.876 0.539
O 0.598 0.706 0.131
O 0.482 0.211 0.131
O 0.086 0.294 0.440
O 0.086 0.951 0.279
Mn has 5 O at 1.87–2.13 Å; Ag has 5 O at 2.05–2.71 Å; B has 3 or 4 O at 1.32–1.57 Å.
Volume 10.27 Å³/atom. Energy +15.0 meV/atom.
By those neighbours, no two Mn share an anion; no two Ag share an anion; the B polyhedra share corners with one another and form sheets. All the bonds between cations and anions together form a three-dimensional network.

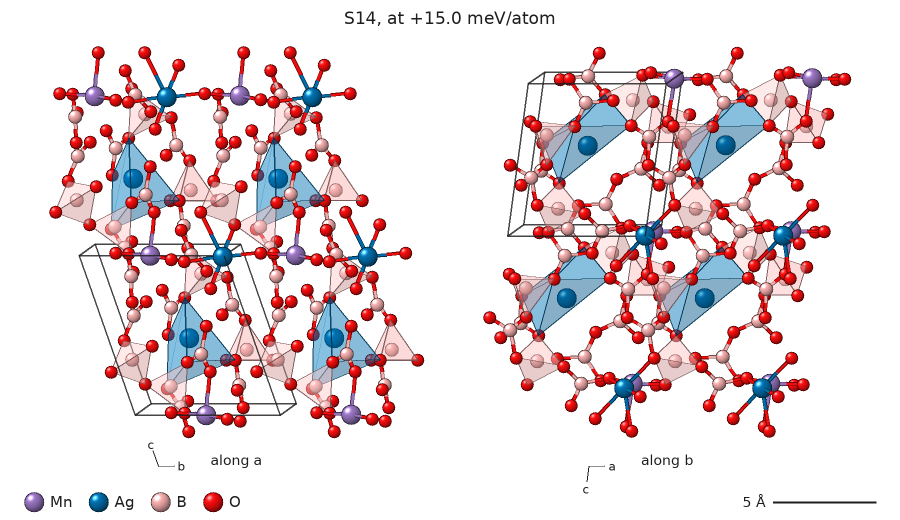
S14, at +15.0 meV/atom, seen along a (left) and along b (right), with its conventional cell outlined. Polyhedra are drawn round Ag and B where four to nine neighbours enclose it.

S15, with 36 atoms in the cell that was calculated:
P1; a 6.760, b 7.190, c 8.351, α 68.0, β 82.0, γ 88.8
Mn 0.987 0.043 0.013
Ag 0.592 0.805 0.403
Ag 0.008 0.526 0.999
B 0.903 0.619 0.622
B 0.300 0.749 0.151
B 0.594 0.281 0.136
B 0.834 0.201 0.345
B 0.206 0.795 0.616
B 0.422 0.769 0.847
B 0.114 0.425 0.364
B 0.702 0.296 0.833
B 0.355 0.266 0.957
B 0.918 0.197 0.620
B 0.658 0.793 0.023
B 0.052 0.896 0.346
O 0.042 0.667 0.715
O 0.269 0.756 0.975
O 0.744 0.282 0.005
O 0.978 0.384 0.270
O 0.155 0.274 0.937
O 0.854 0.795 0.048
O 0.853 0.153 0.798
O 0.160 0.894 0.180
O 0.266 0.560 0.292
O 0.747 0.491 0.698
O 0.640 0.262 0.291
O 0.380 0.788 0.685
O 0.086 0.320 0.543
O 0.498 0.236 0.840
O 0.616 0.760 0.878
O 0.199 0.918 0.451
O 0.811 0.125 0.533
O 0.401 0.302 0.099
O 0.509 0.815 0.141
O 0.927 0.714 0.446
O 0.915 0.054 0.277
Mn has 5 O at 1.88–2.22 Å; Ag has 4 or 5 O at 2.09–2.68 Å (uncounted ones from 2.51); B has 3 or 4 O at 1.33–1.53 Å.
Volume 10.34 Å³/atom. Energy +15.7 meV/atom.
By those neighbours, no two Mn share an anion; no two Ag share an anion; the B polyhedra share corners with one another and form sheets. All the bonds between cations and anions together form a three-dimensional network.

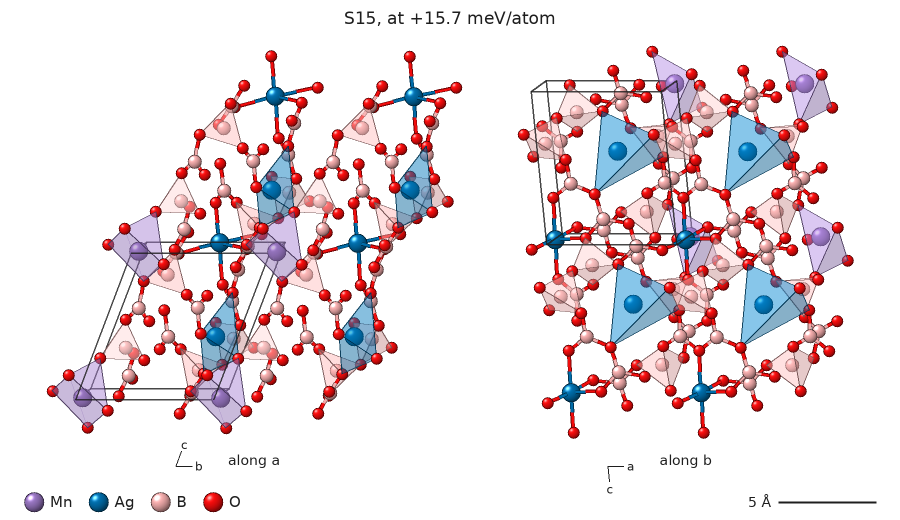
S15, at +15.7 meV/atom, seen along a (left) and along b (right), with its conventional cell outlined. Polyhedra are drawn round Mn, Ag and B where four to nine neighbours enclose it.

S16, with 36 atoms in the cell that was calculated:
P1; a 6.693, b 7.061, c 8.443, α 108.3, β 99.8, γ 90.4
Mn 0.008 0.471 0.996
Ag 0.007 0.975 0.003
Ag 0.568 0.740 0.581
B 0.119 0.360 0.614
B 0.692 0.242 0.208
B 0.411 0.686 0.149
B 0.171 0.776 0.351
B 0.829 0.161 0.613
B 0.625 0.227 0.841
B 0.892 0.561 0.379
B 0.304 0.672 0.841
B 0.660 0.711 0.986
B 0.099 0.780 0.630
B 0.364 0.218 0.005
B 0.979 0.084 0.355
O 0.976 0.316 0.705
O 0.769 0.324 0.976
O 0.260 0.636 0.000
O 0.017 0.598 0.281
O 0.856 0.688 0.958
O 0.164 0.250 0.021
O 0.164 0.825 0.806
O 0.842 0.107 0.199
O 0.726 0.429 0.324
O 0.271 0.501 0.695
O 0.363 0.706 0.300
O 0.667 0.127 0.683
O 0.918 0.669 0.553
O 0.514 0.746 0.866
O 0.426 0.217 0.859
O 0.841 0.040 0.458
O 0.217 0.837 0.539
O 0.609 0.699 0.133
O 0.495 0.178 0.130
O 0.099 0.270 0.447
O 0.104 0.930 0.287
Mn has 4 O at 1.85–2.03 Å; Ag has 5 or 6 O at 2.12–2.91 Å (uncounted ones from 2.93); B has 3 or 4 O at 1.33–1.53 Å.
Volume 10.35 Å³/atom. Energy +16.3 meV/atom.
By those neighbours, no two Mn share an anion; no two Ag share an anion; the B polyhedra share corners with one another and form sheets. All the bonds between cations and anions together form a three-dimensional network.

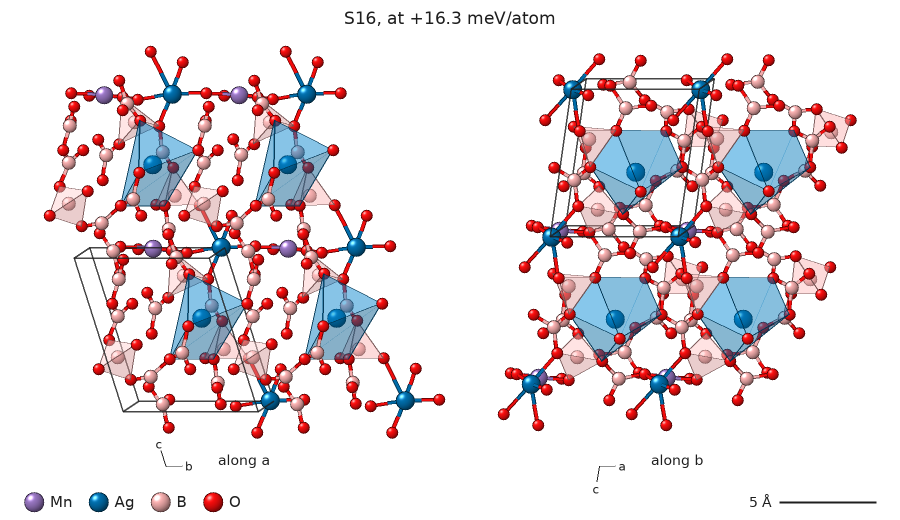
S16, at +16.3 meV/atom, seen along a (left) and along b (right), with its conventional cell outlined. Polyhedra are drawn round Ag and B where four to nine neighbours enclose it.

S17, with 36 atoms in the cell that was calculated:
P1; a 6.705, b 7.316, c 8.516, α 68.3, β 84.4, γ 87.8
Mn 0.967 0.062 0.065
Ag 0.555 0.592 0.447
Ag 0.446 0.152 0.574
B 0.887 0.627 0.629
B 0.280 0.745 0.173
B 0.611 0.310 0.097
B 0.841 0.258 0.316
B 0.179 0.785 0.644
B 0.384 0.767 0.888
B 0.120 0.424 0.362
B 0.715 0.294 0.812
B 0.365 0.256 0.937
B 0.923 0.211 0.602
B 0.626 0.824 0.048
B 0.030 0.895 0.372
O 0.038 0.642 0.722
O 0.238 0.742 0.012
O 0.761 0.271 0.988
O 0.987 0.411 0.259
O 0.174 0.207 0.936
O 0.815 0.868 0.063
O 0.861 0.169 0.767
O 0.127 0.878 0.215
O 0.270 0.558 0.317
O 0.732 0.497 0.691
O 0.653 0.321 0.244
O 0.343 0.802 0.722
O 0.107 0.298 0.534
O 0.508 0.233 0.819
O 0.583 0.780 0.910
O 0.170 0.915 0.481
O 0.794 0.182 0.500
O 0.418 0.329 0.055
O 0.478 0.823 0.170
O 0.886 0.742 0.461
O 0.918 0.081 0.275
Mn has 5 O at 1.78–1.98 Å; Ag has 4 O at 2.36–2.55 Å; B has 3 or 4 O at 1.34–1.52 Å.
Volume 10.73 Å³/atom. Energy +16.5 meV/atom.
By those neighbours, no two Mn share an anion; no two Ag share an anion; the B polyhedra share corners with one another and form sheets. All the bonds between cations and anions together form a three-dimensional network.

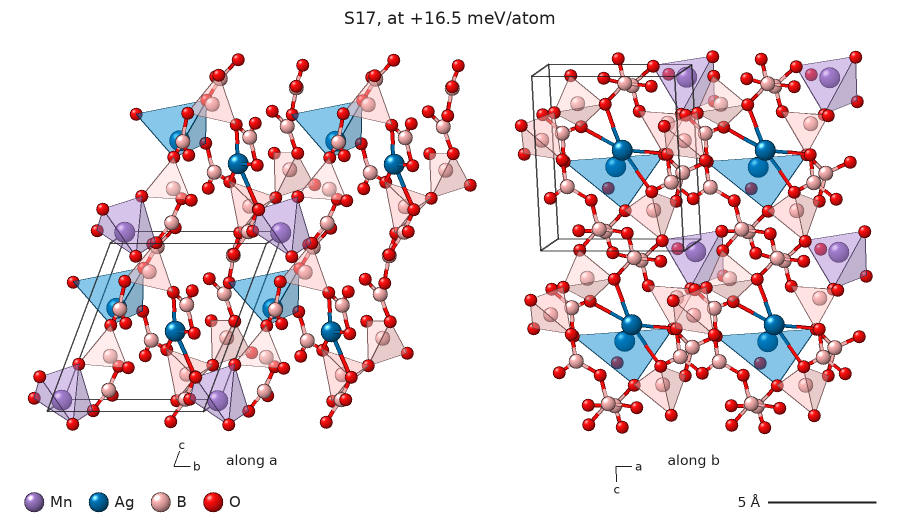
S17, at +16.5 meV/atom, seen along a (left) and along b (right), with its conventional cell outlined. Polyhedra are drawn round Mn, Ag and B where four to nine neighbours enclose it.

S18, with 36 atoms in the cell that was calculated:
P1; a 4.622, b 9.545, c 9.612, α 64.1, β 89.5, γ 84.4
Mn 0.066 0.037 0.969
Ag 0.920 0.323 0.348
Ag 0.487 0.650 0.734
B 0.098 0.882 0.836
B 0.985 0.159 0.155
B 0.993 0.334 0.855
B 0.001 0.858 0.257
B 0.046 0.183 0.683
B 0.817 0.752 0.055
B 0.681 0.997 0.369
B 0.684 0.415 0.618
B 0.332 0.582 0.384
B 0.332 0.006 0.591
B 0.483 0.536 0.169
B 0.262 0.391 0.038
O 0.227 0.873 0.704
O 0.697 0.627 0.164
O 0.179 0.426 0.892
O 0.770 0.138 0.270
O 0.825 0.303 0.584
O 0.204 0.727 0.325
O 0.255 0.149 0.588
O 0.313 0.899 0.939
O 0.176 0.267 0.163
O 0.785 0.864 0.359
O 0.772 0.435 0.742
O 0.325 0.492 0.300
O 0.907 0.039 0.788
O 0.859 0.869 0.102
O 0.860 0.216 0.995
O 0.920 0.758 0.921
O 0.173 0.227 0.800
O 0.151 0.006 0.179
O 0.500 0.984 0.486
O 0.442 0.491 0.056
O 0.462 0.520 0.528
Mn has 6 O at 1.78–1.98 Å; Ag has 3 or 5 O at 2.24–2.59 Å; B has 3 or 4 O at 1.32–1.59 Å.
Volume 10.54 Å³/atom. Energy +17.0 meV/atom.
By those neighbours, no two Mn share an anion; no two Ag share an anion; the B polyhedra share corners with one another and form a three-dimensional network. All the bonds between cations and anions together form a three-dimensional network.

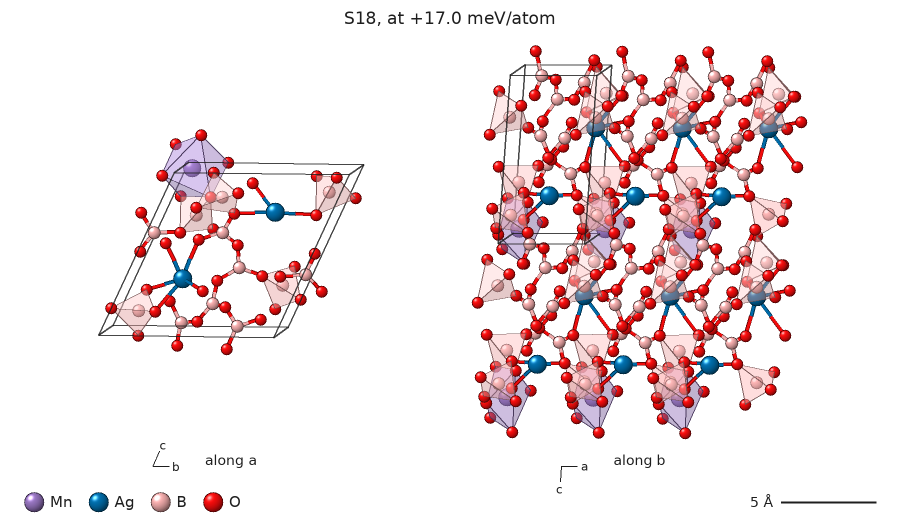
S18, at +17.0 meV/atom, seen along a (left) and along b (right), with its conventional cell outlined. Polyhedra are drawn round Mn and B where four to nine neighbours enclose it.

S19, with 36 atoms in the cell that was calculated:
P1; a 4.706, b 9.540, c 9.564, α 63.2, β 89.7, γ 85.1
Mn 0.080 0.030 0.971
Ag 0.916 0.322 0.341
Ag 0.474 0.646 0.713
B 0.113 0.874 0.839
B 0.995 0.154 0.154
B 0.009 0.330 0.851
B 0.999 0.851 0.262
B 0.060 0.177 0.680
B 0.831 0.742 0.059
B 0.682 0.993 0.366
B 0.703 0.408 0.614
B 0.330 0.579 0.384
B 0.340 0.002 0.590
B 0.479 0.535 0.167
B 0.272 0.388 0.035
O 0.239 0.867 0.705
O 0.699 0.619 0.168
O 0.194 0.422 0.887
O 0.779 0.135 0.267
O 0.841 0.296 0.581
O 0.193 0.719 0.344
O 0.265 0.145 0.585
O 0.323 0.892 0.943
O 0.185 0.262 0.162
O 0.777 0.860 0.358
O 0.793 0.431 0.736
O 0.305 0.499 0.291
O 0.925 0.030 0.789
O 0.876 0.859 0.106
O 0.876 0.210 0.992
O 0.937 0.748 0.926
O 0.185 0.222 0.797
O 0.153 0.999 0.183
O 0.503 0.981 0.483
O 0.446 0.489 0.053
O 0.480 0.509 0.524
Mn has 6 O at 1.78–1.99 Å; Ag has 4 or 6 O at 2.23–2.67 Å; B has 3 or 4 O at 1.32–1.57 Å.
Volume 10.60 Å³/atom. Energy +17.0 meV/atom.
By those neighbours, no two Mn share an anion; no two Ag share an anion; the B polyhedra share corners with one another and form a three-dimensional network. All the bonds between cations and anions together form a three-dimensional network.

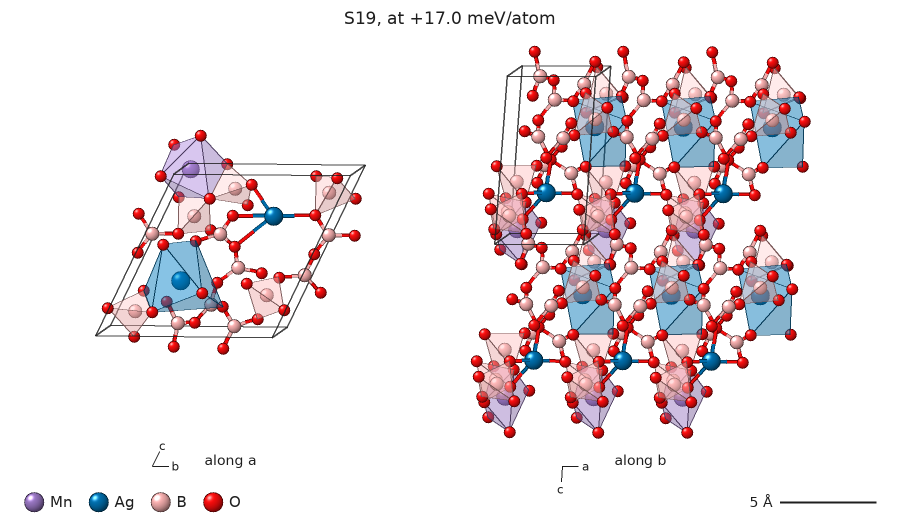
S19, at +17.0 meV/atom, seen along a (left) and along b (right), with its conventional cell outlined. Polyhedra are drawn round Mn, Ag and B where four to nine neighbours enclose it.

S20, with 36 atoms in the cell that was calculated:
P1; a 6.985, b 7.989, c 8.164, α 96.3, β 110.0, γ 114.0
Mn 0.861 0.172 0.488
Ag 0.759 0.502 0.120
Ag 0.843 0.820 0.788
B 0.833 0.517 0.517
B 0.878 0.831 0.423
B 0.960 0.414 0.781
B 0.234 0.616 0.092
B 0.315 0.519 0.686
B 0.237 0.324 0.383
B 0.267 0.178 0.128
B 0.399 0.076 0.908
B 0.551 0.094 0.672
B 0.405 0.874 0.371
B 0.484 0.812 0.956
B 0.914 0.986 0.175
O 0.925 0.980 0.558
O 0.895 0.838 0.264
O 0.820 0.370 0.407
O 0.884 0.537 0.698
O 0.795 0.653 0.447
O 0.025 0.462 0.971
O 0.085 0.010 0.100
O 0.019 0.175 0.333
O 0.343 0.334 0.269
O 0.465 0.698 0.788
O 0.128 0.387 0.710
O 0.358 0.460 0.544
O 0.383 0.209 0.020
O 0.422 0.680 0.060
O 0.237 0.697 0.255
O 0.572 0.996 0.329
O 0.767 0.205 0.677
O 0.322 0.892 0.906
O 0.393 0.931 0.533
O 0.713 0.966 0.041
O 0.510 0.163 0.807
Mn has 6 O at 1.80–2.03 Å; Ag has 6 or 7 O at 2.40–2.91 Å (uncounted ones from 2.93); B has 3 or 4 O at 1.33–1.58 Å.
Volume 10.40 Å³/atom. Energy +17.1 meV/atom.
By those neighbours, no two Mn share an anion; the Ag polyhedra share corners with one another and form isolated groups; the B polyhedra share corners with one another and form a three-dimensional network. All the bonds between cations and anions together form a three-dimensional network.

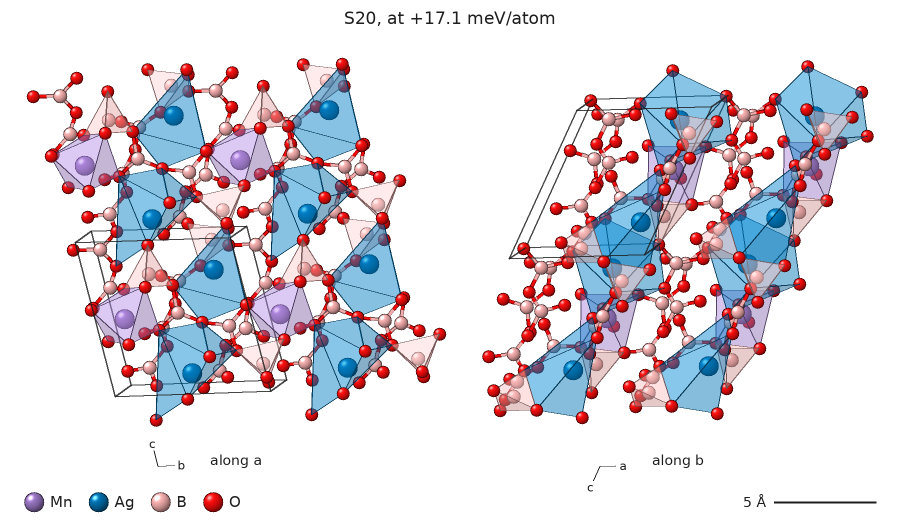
S20, at +17.1 meV/atom, seen along a (left) and along b (right), with its conventional cell outlined. Polyhedra are drawn round Mn, Ag and B where four to nine neighbours enclose it.

S21, with 36 atoms in the cell that was calculated:
Cm; a 9.056, b 16.716, c 4.570, α 90.0, β 92.0, γ 90.0
Mn 2a 0.007 0.000 0.130
Ag 4b 0.527 0.840 0.514
B 4b 0.752 0.605 0.909
B 4b 0.760 0.923 0.003
B 4b 0.007 0.849 0.098
B 4b 0.839 0.803 0.717
B 4b 0.234 0.798 0.303
B 2a 0.301 0.000 0.514
B 2a 0.548 0.000 0.197
O 4b 0.811 0.665 0.083
O 4b 0.330 0.928 0.696
O 4b 0.122 0.570 0.151
O 4b 0.741 0.862 0.778
O 4b 0.463 0.707 0.883
O 4b 0.090 0.811 0.331
O 4b 0.603 0.587 0.947
O 2a 0.813 0.000 0.885
O 2a 0.141 0.000 0.417
O 4b 0.392 0.597 0.209
O 4b 0.815 0.750 0.490
O 2a 0.403 0.000 0.278
Mn has 6 O at 1.76–2.05 Å; Ag has 6 O at 2.28–2.73 Å; B has 3 or 4 O at 1.34–1.55 Å.
Volume 9.60 Å³/atom. Energy +17.3 meV/atom.

S22, with 36 atoms in the cell that was calculated:
P1; a 6.731, b 7.400, c 8.432, α 69.9, β 80.7, γ 86.6
Mn 0.966 0.054 0.052
Ag 0.577 0.752 0.385
Ag 0.444 0.207 0.573
B 0.891 0.630 0.632
B 0.272 0.732 0.142
B 0.606 0.282 0.120
B 0.841 0.242 0.322
B 0.195 0.786 0.613
B 0.397 0.778 0.843
B 0.124 0.417 0.334
B 0.731 0.303 0.816
B 0.375 0.236 0.953
B 0.940 0.212 0.593
B 0.621 0.842 0.007
B 0.030 0.883 0.357
O 0.052 0.651 0.706
O 0.248 0.730 0.976
O 0.767 0.268 0.996
O 0.977 0.399 0.249
O 0.189 0.188 0.941
O 0.803 0.880 0.034
O 0.889 0.188 0.760
O 0.103 0.849 0.194
O 0.268 0.551 0.279
O 0.742 0.501 0.708
O 0.644 0.284 0.270
O 0.363 0.812 0.678
O 0.123 0.294 0.505
O 0.528 0.235 0.824
O 0.591 0.812 0.860
O 0.187 0.898 0.447
O 0.806 0.170 0.507
O 0.414 0.284 0.089
O 0.462 0.826 0.136
O 0.878 0.746 0.466
O 0.927 0.070 0.269
Mn has 5 O at 1.79–1.99 Å; Ag has 2 or 4 O at 2.23–2.58 Å; B has 3 or 4 O at 1.34–1.54 Å.
Volume 10.81 Å³/atom. Energy +17.4 meV/atom.

S23, with 36 atoms in the cell that was calculated:
P1; a 6.757, b 7.110, c 8.298, α 109.0, β 100.1, γ 90.5
Mn 0.012 0.475 0.006
Ag 0.013 0.978 0.007
Ag 0.566 0.699 0.570
B 0.122 0.373 0.618
B 0.710 0.262 0.170
B 0.421 0.700 0.155
B 0.181 0.797 0.357
B 0.832 0.180 0.619
B 0.618 0.232 0.850
B 0.904 0.572 0.377
B 0.313 0.685 0.846
B 0.666 0.713 0.988
B 0.107 0.797 0.635
B 0.363 0.232 0.010
B 0.974 0.096 0.354
O 0.985 0.330 0.716
O 0.761 0.302 0.002
O 0.269 0.649 0.005
O 0.035 0.609 0.280
O 0.856 0.674 0.954
O 0.165 0.263 0.029
O 0.175 0.838 0.814
O 0.842 0.108 0.190
O 0.745 0.439 0.318
O 0.275 0.514 0.694
O 0.375 0.732 0.311
O 0.670 0.159 0.692
O 0.928 0.685 0.555
O 0.523 0.755 0.868
O 0.418 0.234 0.858
O 0.840 0.056 0.462
O 0.223 0.858 0.546
O 0.617 0.701 0.137
O 0.499 0.198 0.134
O 0.095 0.282 0.447
O 0.102 0.941 0.288
Mn has 5 O at 1.88–2.14 Å; Ag has 5 O at 2.05–2.77 Å (uncounted ones from 2.87); B has 3 or 4 O at 1.33–1.61 Å.
Volume 10.28 Å³/atom. Energy +17.6 meV/atom.

S24, with 36 atoms in the cell that was calculated:
P1; a 6.870, b 7.519, c 8.459, α 113.7, β 93.1, γ 91.3
Mn 0.029 0.928 0.044
Ag 0.428 0.154 0.416
Ag 0.074 0.392 0.990
B 0.105 0.386 0.615
B 0.725 0.251 0.156
B 0.379 0.737 0.117
B 0.136 0.794 0.335
B 0.797 0.241 0.629
B 0.604 0.246 0.875
B 0.894 0.566 0.365
B 0.290 0.707 0.809
B 0.626 0.755 0.938
B 0.075 0.798 0.613
B 0.384 0.171 0.048
B 0.947 0.122 0.351
O 0.956 0.363 0.713
O 0.756 0.253 0.986
O 0.232 0.734 0.992
O 0.019 0.613 0.265
O 0.822 0.778 0.924
O 0.199 0.135 0.077
O 0.153 0.838 0.778
O 0.875 0.128 0.186
O 0.745 0.433 0.301
O 0.260 0.510 0.688
O 0.332 0.770 0.278
O 0.632 0.240 0.713
O 0.928 0.656 0.543
O 0.491 0.772 0.822
O 0.415 0.235 0.918
O 0.791 0.124 0.458
O 0.146 0.892 0.520
O 0.567 0.711 0.073
O 0.534 0.159 0.153
O 0.102 0.266 0.444
O 0.036 0.929 0.264
Mn has 5 O at 1.79–1.98 Å; Ag has 5 or 6 O at 2.31–2.76 Å; B has 3 or 4 O at 1.34–1.55 Å.
Volume 11.09 Å³/atom. Energy +17.7 meV/atom.

S25, with 36 atoms in the cell that was calculated:
P1; a 6.664, b 7.335, c 8.337, α 68.9, β 81.8, γ 82.1
Mn 0.965 0.112 0.027
Ag 0.446 0.239 0.566
Ag 0.598 0.693 0.415
B 0.924 0.678 0.609
B 0.286 0.729 0.141
B 0.591 0.310 0.119
B 0.835 0.264 0.324
B 0.219 0.828 0.598
B 0.408 0.826 0.840
B 0.093 0.446 0.346
B 0.719 0.373 0.804
B 0.362 0.296 0.930
B 0.929 0.231 0.604
B 0.613 0.881 0.029
B 0.060 0.917 0.330
O 0.075 0.702 0.694
O 0.280 0.725 0.971
O 0.753 0.341 0.986
O 0.936 0.440 0.263
O 0.187 0.239 0.908
O 0.759 0.954 0.076
O 0.864 0.211 0.774
O 0.128 0.889 0.162
O 0.248 0.556 0.286
O 0.768 0.561 0.681
O 0.630 0.293 0.277
O 0.373 0.869 0.670
O 0.098 0.328 0.523
O 0.509 0.351 0.792
O 0.575 0.905 0.862
O 0.221 0.920 0.425
O 0.818 0.171 0.513
O 0.402 0.291 0.089
O 0.484 0.776 0.162
O 0.916 0.782 0.437
O 0.958 0.119 0.247
Mn has 6 O at 1.82–2.14 Å; Ag has 3 or 5 O at 2.19–2.62 Å; B has 3 or 4 O at 1.33–1.52 Å.
Volume 10.41 Å³/atom. Energy +17.8 meV/atom.

S26, with 36 atoms in the cell that was calculated:
P1; a 4.726, b 9.368, c 9.538, α 117.5, β 91.6, γ 91.1
Mn 0.997 0.978 0.964
Ag 0.497 0.685 0.337
Ag 0.511 0.330 0.681
B 0.023 0.150 0.836
B 0.017 0.858 0.156
B 0.017 0.673 0.847
B 0.012 0.181 0.318
B 0.017 0.831 0.668
B 0.011 0.384 0.224
B 0.308 0.014 0.398
B 0.312 0.599 0.614
B 0.672 0.396 0.407
B 0.717 0.003 0.598
B 0.287 0.412 0.014
B 0.697 0.618 0.013
O 0.842 0.143 0.711
O 0.125 0.459 0.144
O 0.811 0.575 0.870
O 0.222 0.871 0.274
O 0.209 0.712 0.576
O 0.770 0.263 0.406
O 0.810 0.856 0.573
O 0.240 0.273 0.880
O 0.784 0.753 0.145
O 0.204 0.156 0.423
O 0.216 0.580 0.737
O 0.763 0.447 0.300
O 0.166 0.986 0.789
O 0.153 0.273 0.249
O 0.150 0.802 0.996
O 0.862 0.153 0.969
O 0.870 0.789 0.790
O 0.920 0.019 0.177
O 0.497 0.010 0.508
O 0.494 0.520 0.026
O 0.509 0.495 0.527
Mn has 5 O at 1.76–1.95 Å; Ag has 8 or 9 O at 2.46–2.93 Å; B has 3 or 4 O at 1.34–1.58 Å.
Volume 10.39 Å³/atom. Energy +17.8 meV/atom.

S27, with 36 atoms in the cell that was calculated:
P1; a 6.747, b 7.178, c 8.310, α 109.4, β 100.0, γ 91.1
Mn 0.995 0.482 0.002
Ag 0.989 0.971 0.989
Ag 0.406 0.176 0.382
B 0.108 0.381 0.613
B 0.696 0.264 0.154
B 0.400 0.704 0.152
B 0.158 0.806 0.353
B 0.806 0.202 0.609
B 0.591 0.246 0.838
B 0.886 0.574 0.372
B 0.301 0.689 0.841
B 0.647 0.713 0.986
B 0.092 0.798 0.628
B 0.340 0.234 0.001
B 0.948 0.104 0.342
O 0.969 0.336 0.709
O 0.741 0.299 0.986
O 0.249 0.649 0.999
O 0.015 0.618 0.274
O 0.839 0.675 0.952
O 0.145 0.265 0.025
O 0.164 0.839 0.807
O 0.826 0.112 0.175
O 0.732 0.434 0.304
O 0.264 0.516 0.690
O 0.354 0.757 0.308
O 0.634 0.201 0.676
O 0.920 0.673 0.550
O 0.508 0.764 0.874
O 0.394 0.242 0.851
O 0.803 0.079 0.447
O 0.192 0.879 0.541
O 0.597 0.694 0.132
O 0.481 0.197 0.122
O 0.082 0.285 0.440
O 0.077 0.950 0.281
Mn has 5 O at 1.87–2.12 Å; Ag has 5 O at 2.06–2.79 Å (uncounted ones from 2.86); B has 3 or 4 O at 1.32–1.57 Å.
Volume 10.35 Å³/atom. Energy +18.4 meV/atom.

S28, with 36 atoms in the cell that was calculated:
P1; a 7.645, b 7.664, c 8.027, α 72.2, β 84.0, γ 62.8
Mn 0.382 0.790 0.479
Ag 0.552 0.476 0.226
Ag 0.147 0.038 0.839
B 0.727 0.423 0.621
B 0.990 0.156 0.486
B 0.619 0.658 0.808
B 0.330 0.592 0.883
B 0.172 0.518 0.685
B 0.074 0.721 0.375
B 0.836 0.983 0.113
B 0.732 0.887 0.872
B 0.556 0.005 0.598
B 0.546 0.052 0.289
B 0.167 0.383 0.995
B 0.992 0.183 0.177
O 0.179 0.016 0.534
O 0.898 0.194 0.332
O 0.590 0.535 0.486
O 0.716 0.467 0.774
O 0.891 0.247 0.611
O 0.444 0.670 0.916
O 0.958 0.096 0.072
O 0.230 0.766 0.338
O 0.912 0.808 0.272
O 0.151 0.376 0.827
O 0.284 0.613 0.710
O 0.080 0.571 0.533
O 0.848 0.917 0.962
O 0.252 0.498 0.018
O 0.633 0.121 0.146
O 0.476 0.917 0.292
O 0.541 0.824 0.635
O 0.614 0.049 0.729
O 0.526 0.129 0.431
O 0.112 0.278 0.138
O 0.742 0.698 0.899
Mn has 5 O at 1.80–1.97 Å; Ag has 5 or 6 O at 2.27–2.76 Å (uncounted ones from 2.83); B has 3 or 4 O at 1.33–1.52 Å.
Volume 11.05 Å³/atom. Energy +18.6 meV/atom.

The lowest state's formation energy from the elements is -2.333 eV per atom. It lies at +55.4 meV/atom against the lowest mixture of the competing phases that were tried. At 0 K in this potential, MnAg2B12O21 is unstable against decomposition into MnO2, B2O3 and AgB3O5. In this potential, at 100 K MnAg2B12O21 is unstable, and would split into AgB3O5, B2O3 and MnO2; at 200 and 300 K it is unstable, and would split into Ag2B8O13, B2O3 and MnO2; at 450, 600, 750 and 900 K it is unstable, and would split into Ag2B8O13, MnB4O7 and O2 gas.
